# Polymorphs under pressure: TiSi3PbSe9, polymorph F2

DFT here is VASP in r²SCAN+rVV10.

The nominal charges in TiSi3PbSe9 are Ti +4, Si +4, Pb +2 and Se -2.

## The polymorphs of TiSi3PbSe9 under pressure

Pressure favours the denser polymorph, since its free energy rises at a rate equal to its volume. All are counted from F2, which has the lowest free energy at 300 K among those calculated in DFT, though it need not have the lowest static energy. To first order, one that lies ΔF above it and differs in volume by ΔV overtakes it at P = −ΔF/ΔV, where one GPa times one Å³ is 6.2415 meV. The static energy ΔE gives a second estimate, without vibrations or the orderings' entropy.

No new runs are needed for this. A static energy is that of the polymorph's lowest state, as it was relaxed for the ranking in r²SCAN+rVV10, with no spin–orbit coupling, and a volume is the mean over its states by their shares at 300 K. The free energies are those of the polymorphs' ranking, which adds the learned potential's harmonic vibrations and the orderings' entropy to DFT's energies. A relaxation settles a volume only roughly, so a ΔV within a chosen 0.5%, here 0.133 Å³/atom, is taken to leave the crossing unresolved.

| polymorph | volume (Å³/atom) | ΔV (Å³/atom) | ΔF at 300 K (meV/atom) | static ΔE (meV/atom) | crossing at 300 K (GPa) | static crossing (GPa) |
| --- | --- | --- | --- | --- | --- | --- |
| F2 | 26.592 | 0.000 | 0.00 | 0.00 | — | — |
| S35 | 26.713 | +0.121 | +7.46 | +7.75 | unresolved | unresolved |
| F1 | 26.745 | +0.153 | +8.45 | +8.78 | none | none |
| S59 | 28.287 | +1.695 | +9.83 | +12.94 | none | none |
| S96 | 29.455 | +2.863 | +9.97 | +14.44 | none | none |
| S56 | 28.204 | +1.612 | +10.36 | +13.19 | none | none |
| S91 | 28.750 | +2.158 | +10.49 | +14.42 | none | none |
| S97 | 28.297 | +1.705 | +11.30 | +14.89 | none | none |
| S108 | 28.881 | +2.289 | +11.43 | +15.52 | none | none |
| S17 | 26.531 | -0.061 | +12.67 | +10.42 | unresolved | unresolved |
| S15 | 27.240 | +0.648 | +13.60 | +14.53 | none | none |
| S23 | 26.647 | +0.055 | +15.17 | +13.00 | unresolved | unresolved |
| S13 | 27.145 | +0.553 | +15.55 | +15.67 | none | none |
| S21 | 26.454 | -0.138 | +15.79 | +15.01 | above 3.6 | above 3.6 |
| S26 | 27.121 | +0.529 | +17.61 | +18.26 | none | none |
| S404 | 26.632 | +0.040 | +24.54 | +24.94 | unresolved | unresolved |

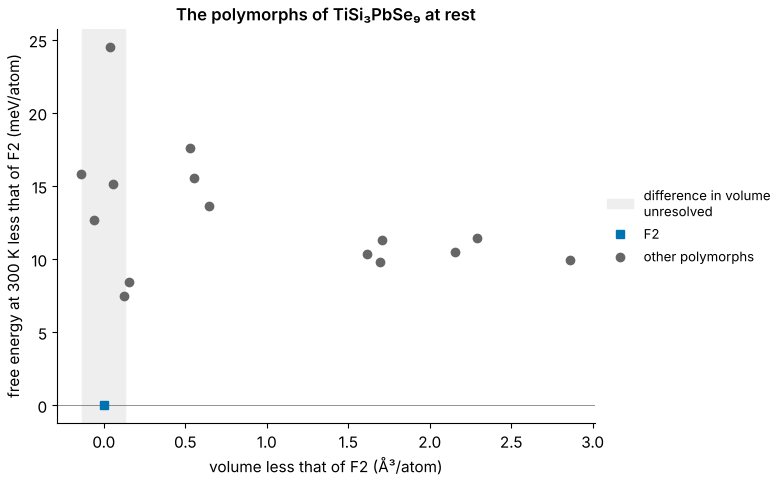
Each polymorph's free energy at 300 K against its static volume, both counted from those of F2. Pressure favours the points to the left.

First order neglects that two polymorphs may compress differently, so it holds only at a pressure that is small beside the bulk modulus. That of F2 is 18.2 GPa, and the order is followed to a fifth of it, 3.6 GPa. No polymorph that is more than 0.5% denser overtakes F2 at 300 K up to 3.6 GPa.

### How far to trust it

The thermal terms are the learned potential's and harmonic, which is poor for a polymorph with soft modes, and nothing here measures their error. The volumes are static ones at rest, so thermal expansion is left out. Only polymorphs that were calculated in DFT are compared, so a denser one that is high at rest would be missed, and so would decomposition into other compounds.
